# The search for the structures of Hg3Bi5Cl28

The nominal charges in Hg3Bi5Cl28 are Hg +1, Bi +5 and Cl -1. A search relaxed 32582 starts, in cells of up to 36 atoms, and found 4018 distinct states, numbered from the lowest. These energies come from a learned interatomic potential, not from DFT, and are for static structures at zero pressure. They are in meV per atom above the lowest state. A structure is given by its space group, its conventional cell in Å and degrees, and one atom of each site, with its Wyckoff position and fractional coordinates. Wave vectors and meshes refer to the primitive cell that was calculated, which isn't always the one printed. An atom's neighbours are those within 1.2 times the distance of its nearest, with each distance scaled by the two atoms' covalent radii, and any within the sum of those radii.

## The course of the search

Of the states, 274 lie within 5 meV/atom of the lowest, 914 within 10, 2638 within 25, 3499 within 50 and 3929 within 100. After the first search, 3 more lineages each began from starts of their own, and then all were merged. Before the merger the first search ended at +2.9 meV/atom, and the others at 0.0, +1.4 and +0.5. No start reached the lowest state directly: it came from changing or reordering another. Within 50 meV/atom of it, starts reached 3488 states, 2703 of them only once and 318 twice. By the Chao1 estimate about 11448 more in that range were missed.

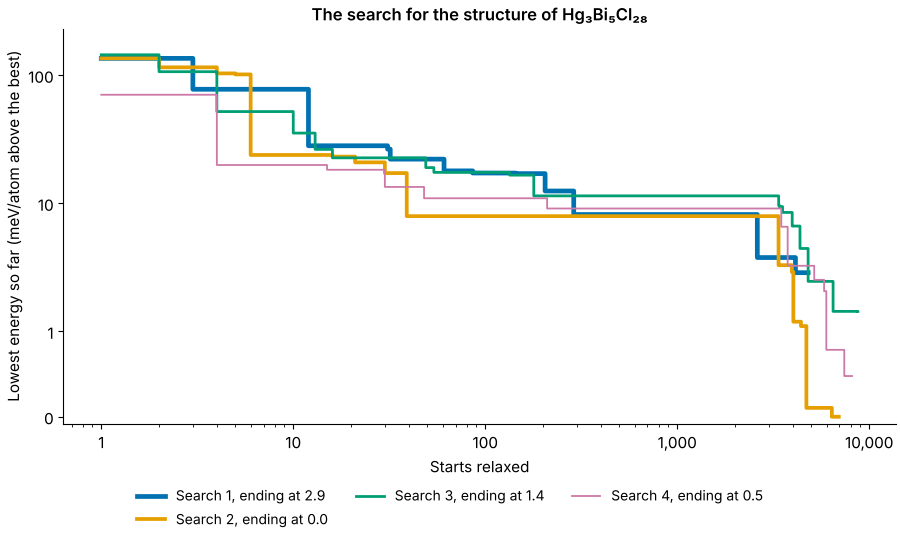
The lowest energy against the number of starts in 4 independent searches, which ended at 2.9, 0.0, 1.4 and 0.5 meV/atom above the lowest state. They were then merged, and 3,960 more starts, not shown, found nothing lower. The energy axis is linear up to 1 meV/atom and logarithmic above.

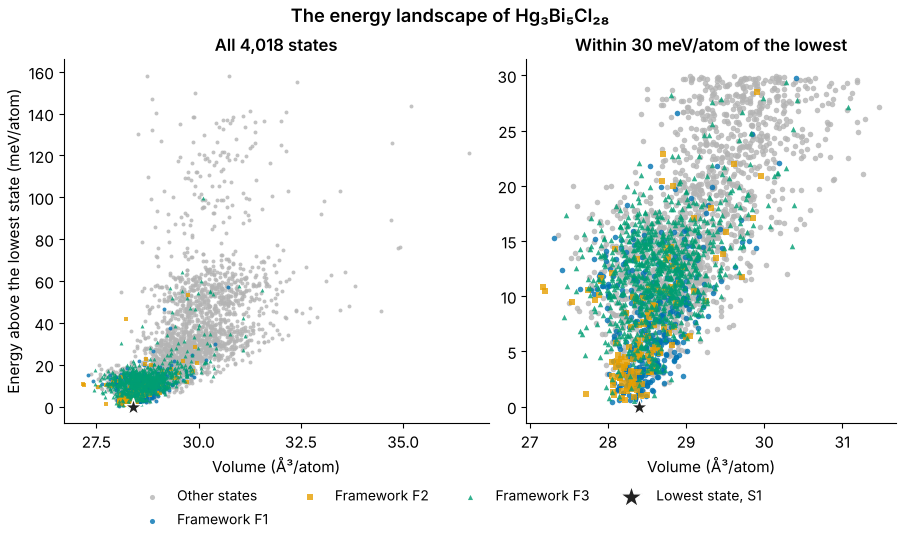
The energy and volume of the 4,018 states that the search relaxed fully, of which 2,920 lie within 30 meV/atom of the lowest. The lowest, S1, has space group P1 and 28.40 Å³/atom. Only the lower starts were followed to the end, so high states are under-counted. A framework's colour marks any state that loosely matches its geometry, in a cell of any size.

## The low-lying structures

S1, with 36 atoms in the cell that was calculated:
P1; a 8.151, b 9.642, c 14.542, α 76.2, β 85.7, γ 67.2
Hg 0.241 0.179 0.585
Hg 0.205 0.648 0.626
Hg 0.739 0.181 0.616
Bi 0.813 0.507 0.255
Bi 0.871 0.527 0.806
Bi 0.327 0.974 0.297
Bi 0.316 0.497 0.251
Bi 0.817 0.988 0.296
Cl 0.498 0.619 0.639
Cl 0.181 0.215 0.359
Cl 0.150 0.979 0.651
Cl 0.302 0.064 0.028
Cl 0.977 0.592 0.361
Cl 0.611 0.368 0.775
Cl 0.601 0.793 0.915
Cl 0.182 0.783 0.187
Cl 0.131 0.867 0.418
Cl 0.347 0.371 0.521
Cl 0.889 0.388 0.970
Cl 0.557 0.496 0.130
Cl 0.968 0.148 0.187
Cl 0.413 0.722 0.888
Cl 0.918 0.684 0.592
Cl 0.713 0.198 0.383
Cl 0.616 0.005 0.684
Cl 0.526 0.148 0.195
Cl 0.530 0.592 0.357
Cl 0.115 0.304 0.761
Cl 0.874 0.917 0.986
Cl 0.697 0.783 0.168
Cl 0.560 0.893 0.426
Cl 0.853 0.360 0.541
Cl 0.092 0.641 0.826
Cl 0.115 0.478 0.131
Cl 0.406 0.213 0.956
Cl 0.961 0.036 0.875
Hg has 2 Cl at 2.28–2.31 Å; Bi has 3 to 5 Cl at 2.43–2.93 Å (uncounted ones from 2.98); Cl–Cl contacts of 1.99–2.00 Å.
Volume 28.40 Å³/atom. Energy 0.0 meV/atom.
By those neighbours, no two Hg share an anion; the Bi polyhedra share corners and edges with one another and form isolated groups and chains. All the bonds between cations and anions together form isolated groups and chains.

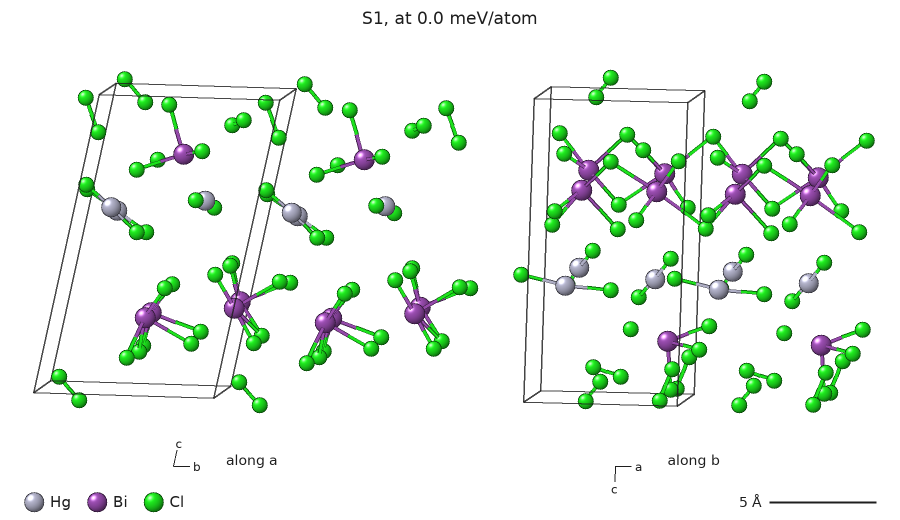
S1, at 0.0 meV/atom, seen along a (left) and along b (right), with its conventional cell outlined.

S2, with 36 atoms in the cell that was calculated:
P1; a 8.192, b 9.681, c 14.515, α 74.7, β 85.6, γ 67.0
Hg 0.247 0.168 0.587
Hg 0.217 0.637 0.620
Hg 0.751 0.170 0.611
Bi 0.815 0.515 0.249
Bi 0.878 0.511 0.801
Bi 0.331 0.978 0.292
Bi 0.318 0.503 0.246
Bi 0.820 0.990 0.293
Cl 0.509 0.609 0.633
Cl 0.190 0.214 0.357
Cl 0.157 0.966 0.650
Cl 0.305 0.051 0.027
Cl 0.982 0.591 0.357
Cl 0.618 0.356 0.774
Cl 0.614 0.792 0.909
Cl 0.178 0.791 0.180
Cl 0.139 0.864 0.414
Cl 0.352 0.362 0.522
Cl 0.886 0.392 0.972
Cl 0.556 0.507 0.125
Cl 0.971 0.156 0.186
Cl 0.423 0.728 0.880
Cl 0.933 0.670 0.587
Cl 0.714 0.194 0.382
Cl 0.632 0.990 0.677
Cl 0.531 0.153 0.189
Cl 0.535 0.594 0.351
Cl 0.104 0.274 0.768
Cl 0.879 0.063 0.970
Cl 0.706 0.791 0.160
Cl 0.567 0.887 0.422
Cl 0.862 0.353 0.538
Cl 0.117 0.606 0.821
Cl 0.121 0.483 0.126
Cl 0.401 0.206 0.953
Cl 0.950 0.874 0.921
Hg has 2 Cl at 2.28–2.31 Å; Bi has 3 to 5 Cl at 2.44–2.97 Å (uncounted ones from 3.02); Cl–Cl contacts of 1.99–2.00 Å.
Volume 28.38 Å³/atom. Energy +0.1 meV/atom.
By those neighbours, no two Hg share an anion; the Bi polyhedra share corners and edges with one another and form isolated groups and chains. All the bonds between cations and anions together form isolated groups and chains.

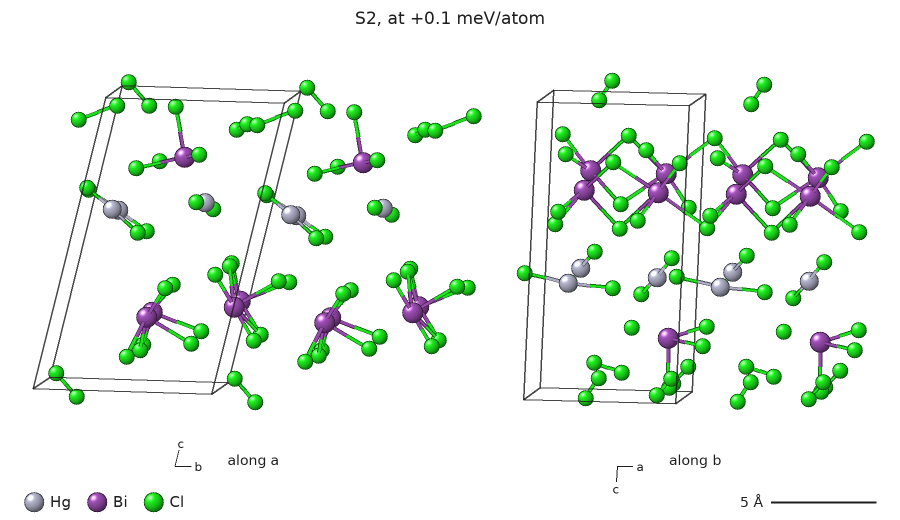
S2, at +0.1 meV/atom, seen along a (left) and along b (right), with its conventional cell outlined.

S3, with 36 atoms in the cell that was calculated:
P1; a 8.301, b 9.969, c 13.420, α 81.6, β 88.0, γ 66.8
Hg 0.263 0.221 0.589
Hg 0.205 0.681 0.638
Hg 0.741 0.224 0.636
Bi 0.804 0.504 0.244
Bi 0.849 0.524 0.788
Bi 0.332 0.971 0.295
Bi 0.306 0.491 0.251
Bi 0.823 0.981 0.302
Cl 0.485 0.664 0.644
Cl 0.188 0.214 0.359
Cl 0.174 0.031 0.640
Cl 0.270 0.054 0.028
Cl 0.969 0.590 0.363
Cl 0.622 0.345 0.837
Cl 0.477 0.719 0.906
Cl 0.179 0.756 0.181
Cl 0.144 0.875 0.421
Cl 0.353 0.407 0.523
Cl 0.864 0.353 0.952
Cl 0.549 0.457 0.125
Cl 0.968 0.121 0.185
Cl 0.275 0.660 0.904
Cl 0.916 0.723 0.612
Cl 0.724 0.194 0.396
Cl 0.618 0.057 0.688
Cl 0.541 0.118 0.191
Cl 0.540 0.592 0.358
Cl 0.175 0.391 0.776
Cl 0.897 0.994 0.966
Cl 0.694 0.756 0.151
Cl 0.563 0.903 0.431
Cl 0.858 0.393 0.575
Cl 0.873 0.706 0.885
Cl 0.123 0.446 0.122
Cl 0.472 0.061 0.945
Cl 0.015 0.022 0.837
Hg has 2 Cl at 2.27–2.31 Å; Bi has 3 or 4 Cl at 2.45–2.91 Å (uncounted ones from 2.97); Cl–Cl contacts of 1.99 Å.
Volume 28.05 Å³/atom. Energy +0.4 meV/atom.
By those neighbours, no two Hg share an anion; the Bi polyhedra share corners with one another and form isolated groups and chains. All the bonds between cations and anions together form isolated groups and chains.

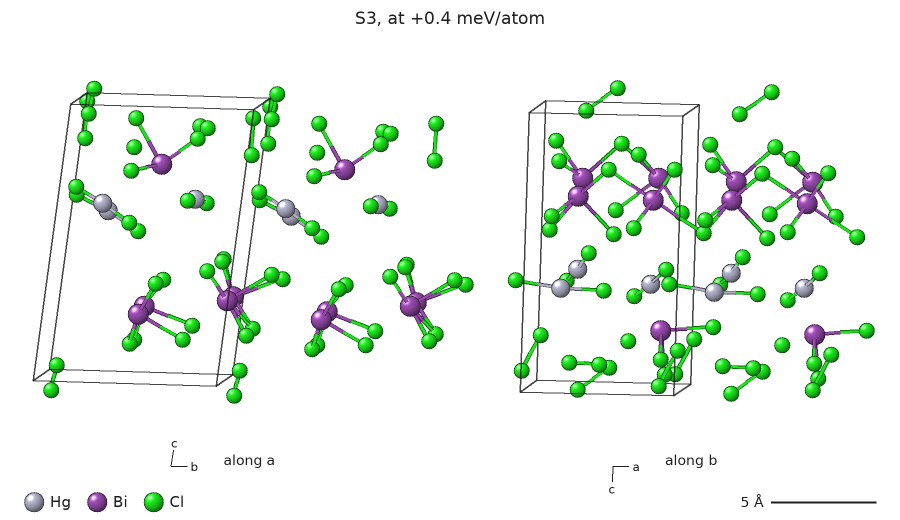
S3, at +0.4 meV/atom, seen along a (left) and along b (right), with its conventional cell outlined.

S4, with 36 atoms in the cell that was calculated:
P1; a 8.292, b 9.034, c 15.846, α 89.1, β 75.9, γ 63.0
Hg 0.534 0.056 0.635
Hg 0.239 0.547 0.641
Hg 0.038 0.035 0.614
Bi 0.019 0.415 0.891
Bi 0.455 0.026 0.315
Bi 0.685 0.494 0.167
Bi 0.942 0.020 0.336
Bi 0.175 0.497 0.188
Cl 0.756 0.976 0.952
Cl 0.716 0.576 0.619
Cl 0.787 0.332 0.976
Cl 0.959 0.376 0.748
Cl 0.105 0.672 0.534
Cl 0.032 0.824 0.915
Cl 0.775 0.879 0.427
Cl 0.894 0.905 0.206
Cl 0.267 0.116 0.873
Cl 0.826 0.184 0.537
Cl 0.496 0.243 0.163
Cl 0.633 0.275 0.354
Cl 0.253 0.619 0.303
Cl 0.858 0.633 0.074
Cl 0.597 0.741 0.908
Cl 0.609 0.603 0.517
Cl 0.343 0.300 0.969
Cl 0.372 0.421 0.750
Cl 0.732 0.935 0.721
Cl 0.488 0.629 0.849
Cl 0.301 0.895 0.424
Cl 0.380 0.909 0.196
Cl 0.243 0.892 0.695
Cl 0.331 0.199 0.552
Cl 0.991 0.244 0.158
Cl 0.138 0.281 0.349
Cl 0.731 0.617 0.295
Cl 0.326 0.619 0.074
Hg has 2 Cl at 2.26–2.30 Å; Bi has 3 Cl at 2.48–2.54 Å; Cl–Cl contacts of 1.99 Å.
Volume 28.33 Å³/atom. Energy +0.5 meV/atom.
By those neighbours, no two Hg share an anion; no two Bi share an anion. All the bonds between cations and anions together form isolated groups.

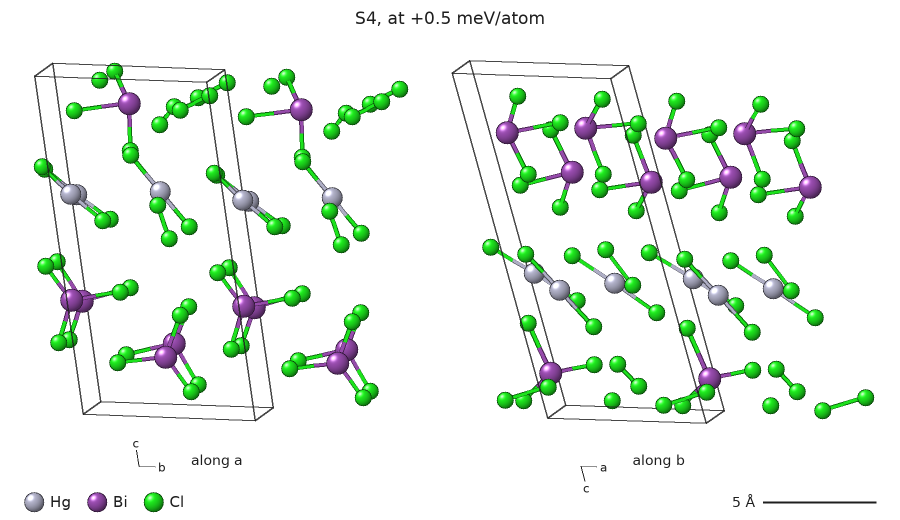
S4, at +0.5 meV/atom, seen along a (left) and along b (right), with its conventional cell outlined.

S5, with 36 atoms in the cell that was calculated:
P1; a 8.125, b 9.633, c 14.672, α 75.2, β 85.3, γ 67.1
Hg 0.237 0.162 0.595
Hg 0.209 0.633 0.631
Hg 0.736 0.165 0.616
Bi 0.849 0.493 0.264
Bi 0.873 0.506 0.812
Bi 0.277 0.983 0.292
Bi 0.347 0.495 0.268
Bi 0.773 0.976 0.306
Cl 0.501 0.609 0.640
Cl 0.183 0.211 0.367
Cl 0.143 0.961 0.660
Cl 0.309 0.037 0.033
Cl 0.993 0.590 0.371
Cl 0.611 0.350 0.774
Cl 0.610 0.769 0.922
Cl 0.188 0.780 0.190
Cl 0.107 0.874 0.424
Cl 0.345 0.355 0.532
Cl 0.887 0.360 0.975
Cl 0.577 0.490 0.142
Cl 0.975 0.149 0.198
Cl 0.421 0.701 0.894
Cl 0.922 0.667 0.599
Cl 0.686 0.199 0.382
Cl 0.617 0.985 0.688
Cl 0.510 0.150 0.193
Cl 0.505 0.590 0.369
Cl 0.114 0.283 0.766
Cl 0.867 0.903 0.997
Cl 0.696 0.778 0.186
Cl 0.565 0.881 0.426
Cl 0.851 0.346 0.539
Cl 0.098 0.615 0.833
Cl 0.091 0.484 0.142
Cl 0.397 0.198 0.961
Cl 0.957 0.010 0.881
Hg has 2 Cl at 2.29–2.31 Å; Bi has 3 to 5 Cl at 2.43–3.01 Å (uncounted ones from 3.03); Cl–Cl contacts of 1.99–2.00 Å.
Volume 28.40 Å³/atom. Energy +0.5 meV/atom.
By those neighbours, no two Hg share an anion; the Bi polyhedra share corners and edges with one another and form isolated groups and chains. All the bonds between cations and anions together form isolated groups and chains.

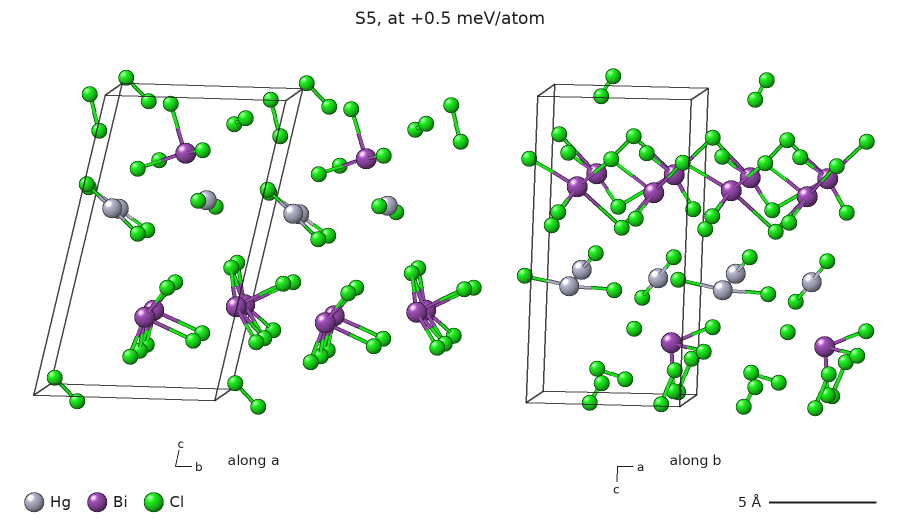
S5, at +0.5 meV/atom, seen along a (left) and along b (right), with its conventional cell outlined.

S6, with 36 atoms in the cell that was calculated:
P1; a 8.157, b 9.933, c 14.260, α 101.9, β 97.9, γ 112.3
Hg 0.183 0.863 0.604
Hg 0.667 0.379 0.616
Hg 0.688 0.867 0.600
Bi 0.083 0.564 0.281
Bi 0.321 0.603 0.760
Bi 0.222 0.059 0.259
Bi 0.584 0.569 0.292
Bi 0.729 0.072 0.259
Cl 0.381 0.370 0.602
Cl 0.047 0.798 0.369
Cl 0.587 0.052 0.653
Cl 0.013 0.923 0.003
Cl 0.852 0.418 0.367
Cl 0.702 0.436 0.866
Cl 0.098 0.093 0.942
Cl 0.449 0.212 0.176
Cl 0.474 0.121 0.405
Cl 0.764 0.668 0.534
Cl 0.389 0.615 0.943
Cl 0.339 0.509 0.145
Cl 0.283 0.334 0.834
Cl 0.612 0.154 0.953
Cl 0.943 0.372 0.623
Cl 0.530 0.797 0.371
Cl 0.081 0.050 0.645
Cl 0.765 0.838 0.177
Cl 0.347 0.417 0.370
Cl 0.209 0.807 0.795
Cl 0.650 0.769 0.780
Cl 0.967 0.218 0.178
Cl 0.967 0.121 0.405
Cl 0.267 0.665 0.552
Cl 0.972 0.505 0.906
Cl 0.832 0.513 0.141
Cl 0.272 0.834 0.175
Cl 0.569 0.974 0.003
Hg has 2 Cl at 2.27–2.35 Å; Bi has 3 Cl at 2.47–2.57 Å; Cl–Cl contacts of 1.99–2.00 Å.
Volume 28.22 Å³/atom. Energy +0.6 meV/atom.
By those neighbours, no two Hg share an anion; no two Bi share an anion. All the bonds between cations and anions together form isolated groups.

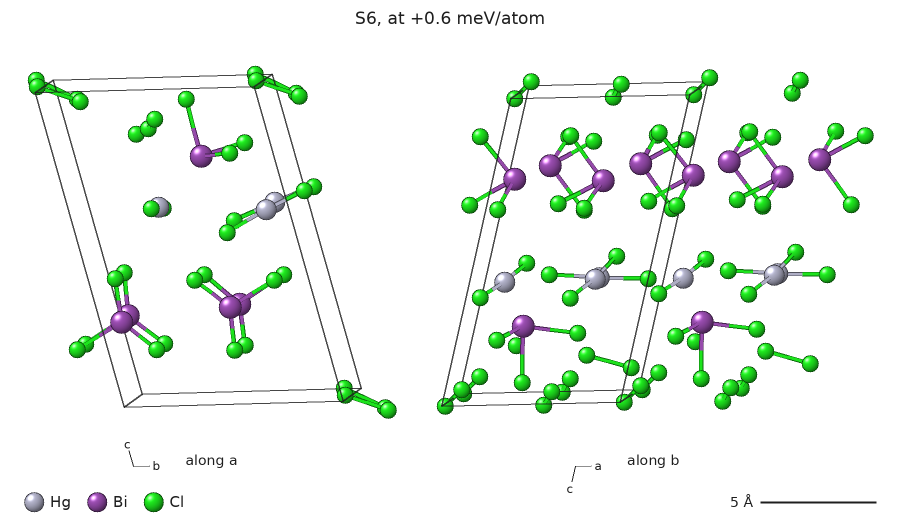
S6, at +0.6 meV/atom, seen along a (left) and along b (right), with its conventional cell outlined.

S7, with 36 atoms in the cell that was calculated:
P1; a 8.059, b 9.804, c 14.443, α 80.3, β 77.2, γ 66.7
Hg 0.837 0.796 0.373
Hg 0.846 0.305 0.396
Hg 0.328 0.799 0.379
Bi 0.124 0.525 0.742
Bi 0.368 0.429 0.233
Bi 0.676 0.018 0.709
Bi 0.635 0.510 0.734
Bi 0.181 0.015 0.714
Cl 0.129 0.300 0.401
Cl 0.797 0.784 0.628
Cl 0.457 0.972 0.311
Cl 0.528 0.060 0.985
Cl 0.506 0.408 0.626
Cl 0.051 0.874 0.048
Cl 0.693 0.199 0.160
Cl 0.721 0.258 0.822
Cl 0.400 0.096 0.584
Cl 0.696 0.631 0.448
Cl 0.530 0.867 0.055
Cl 0.838 0.550 0.867
Cl 0.439 0.872 0.816
Cl 0.471 0.410 0.054
Cl 0.569 0.288 0.405
Cl 0.301 0.779 0.633
Cl 0.959 0.976 0.314
Cl 0.916 0.875 0.816
Cl 0.960 0.407 0.632
Cl 0.530 0.603 0.219
Cl 0.054 0.624 0.209
Cl 0.243 0.255 0.807
Cl 0.923 0.087 0.584
Cl 0.197 0.627 0.448
Cl 0.024 0.380 0.059
Cl 0.290 0.563 0.862
Cl 0.047 0.062 0.968
Cl 0.139 0.236 0.163
Hg has 2 Cl at 2.28–2.32 Å; Bi has 4 or 5 Cl at 2.49–2.98 Å (uncounted ones from 3.03); Cl–Cl contacts of 1.99 Å.
Volume 28.28 Å³/atom. Energy +0.6 meV/atom.
By those neighbours, no two Hg share an anion; the Bi polyhedra share corners and edges with one another and form isolated groups and chains. All the bonds between cations and anions together form isolated groups and chains.

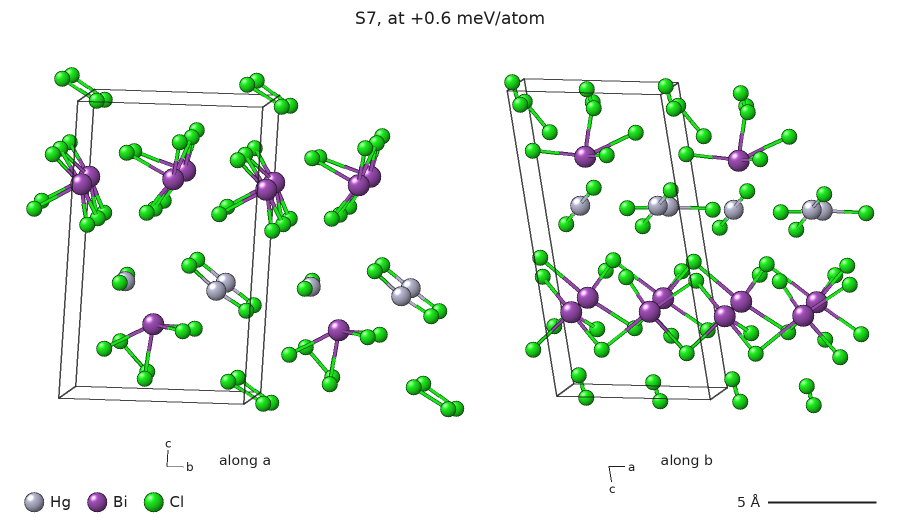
S7, at +0.6 meV/atom, seen along a (left) and along b (right), with its conventional cell outlined.

S8, with 36 atoms in the cell that was calculated:
P1; a 8.516, b 9.931, c 13.400, α 79.5, β 86.3, γ 65.4
Hg 0.265 0.204 0.585
Hg 0.184 0.654 0.638
Hg 0.740 0.212 0.634
Bi 0.812 0.489 0.226
Bi 0.849 0.522 0.806
Bi 0.346 0.946 0.299
Bi 0.313 0.475 0.249
Bi 0.833 0.958 0.310
Cl 0.465 0.618 0.661
Cl 0.193 0.193 0.357
Cl 0.200 0.003 0.648
Cl 0.265 0.052 0.035
Cl 0.961 0.571 0.349
Cl 0.569 0.382 0.807
Cl 0.474 0.742 0.902
Cl 0.179 0.749 0.182
Cl 0.159 0.849 0.425
Cl 0.337 0.400 0.514
Cl 0.884 0.378 0.977
Cl 0.548 0.446 0.121
Cl 0.968 0.107 0.192
Cl 0.270 0.691 0.906
Cl 0.902 0.719 0.596
Cl 0.721 0.171 0.404
Cl 0.614 0.050 0.688
Cl 0.560 0.093 0.197
Cl 0.553 0.574 0.346
Cl 0.165 0.383 0.773
Cl 0.839 0.052 0.956
Cl 0.700 0.745 0.131
Cl 0.563 0.875 0.437
Cl 0.861 0.379 0.578
Cl 0.891 0.723 0.867
Cl 0.146 0.434 0.119
Cl 0.456 0.075 0.950
Cl 0.988 0.063 0.837
Hg has 2 Cl at 2.28–2.31 Å; Bi has 3 or 4 Cl at 2.44–2.94 Å (uncounted ones from 2.94); Cl–Cl contacts of 1.99 Å.
Volume 28.14 Å³/atom. Energy +0.6 meV/atom.
By those neighbours, no two Hg share an anion; the Bi polyhedra share corners with one another and form isolated groups and chains. All the bonds between cations and anions together form isolated groups and chains.

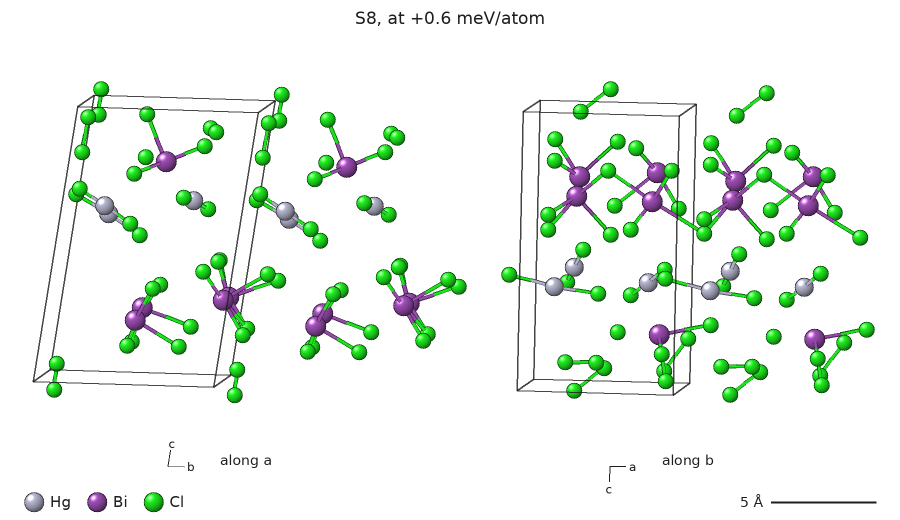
S8, at +0.6 meV/atom, seen along a (left) and along b (right), with its conventional cell outlined.

S9, with 36 atoms in the cell that was calculated:
P1; a 8.164, b 9.711, c 14.542, α 74.5, β 85.5, γ 66.8
Hg 0.245 0.146 0.601
Hg 0.209 0.620 0.628
Hg 0.749 0.150 0.622
Bi 0.775 0.494 0.261
Bi 0.868 0.495 0.810
Bi 0.324 0.965 0.301
Bi 0.271 0.493 0.265
Bi 0.813 0.976 0.302
Cl 0.502 0.591 0.640
Cl 0.187 0.199 0.368
Cl 0.155 0.944 0.665
Cl 0.295 0.036 0.037
Cl 0.984 0.577 0.369
Cl 0.610 0.338 0.782
Cl 0.599 0.771 0.921
Cl 0.164 0.779 0.189
Cl 0.128 0.857 0.425
Cl 0.349 0.340 0.536
Cl 0.878 0.373 0.981
Cl 0.555 0.491 0.143
Cl 0.963 0.146 0.198
Cl 0.413 0.696 0.898
Cl 0.923 0.654 0.597
Cl 0.701 0.179 0.391
Cl 0.633 0.970 0.691
Cl 0.523 0.139 0.197
Cl 0.511 0.577 0.369
Cl 0.095 0.259 0.777
Cl 0.869 0.048 0.979
Cl 0.684 0.774 0.180
Cl 0.564 0.868 0.430
Cl 0.860 0.333 0.545
Cl 0.106 0.591 0.830
Cl 0.096 0.472 0.138
Cl 0.393 0.188 0.962
Cl 0.934 0.858 0.933
Hg has 2 Cl at 2.28–2.31 Å; Bi has 3 to 5 Cl at 2.44–2.95 Å (uncounted ones from 3.02); Cl–Cl contacts of 1.99–2.00 Å.
Volume 28.36 Å³/atom. Energy +0.7 meV/atom.
By those neighbours, no two Hg share an anion; the Bi polyhedra share corners and edges with one another and form isolated groups and chains. All the bonds between cations and anions together form isolated groups and chains.

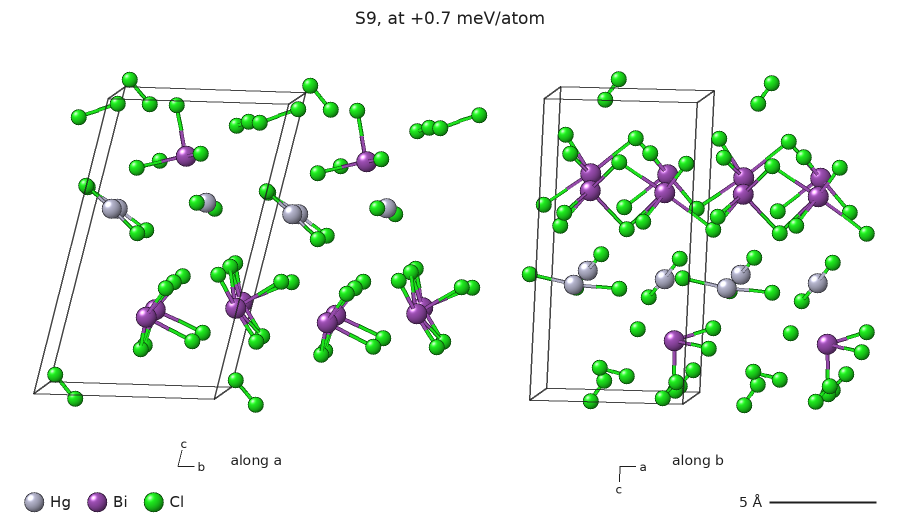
S9, at +0.7 meV/atom, seen along a (left) and along b (right), with its conventional cell outlined.

S10, with 36 atoms in the cell that was calculated:
P1; a 8.157, b 9.940, c 14.257, α 102.2, β 97.2, γ 112.7
Hg 0.145 0.848 0.607
Hg 0.640 0.363 0.618
Hg 0.652 0.854 0.602
Bi 0.186 0.547 0.285
Bi 0.290 0.590 0.762
Bi 0.035 0.046 0.263
Bi 0.691 0.559 0.292
Bi 0.536 0.045 0.260
Cl 0.357 0.357 0.605
Cl 0.005 0.782 0.370
Cl 0.551 0.039 0.656
Cl 0.975 0.907 0.005
Cl 0.811 0.402 0.373
Cl 0.667 0.424 0.869
Cl 0.065 0.079 0.946
Cl 0.414 0.200 0.180
Cl 0.413 0.106 0.408
Cl 0.727 0.655 0.537
Cl 0.355 0.603 0.946
Cl 0.320 0.489 0.145
Cl 0.247 0.320 0.837
Cl 0.576 0.142 0.955
Cl 0.915 0.353 0.626
Cl 0.491 0.778 0.371
Cl 0.047 0.037 0.649
Cl 0.727 0.825 0.180
Cl 0.309 0.400 0.372
Cl 0.173 0.791 0.798
Cl 0.619 0.761 0.783
Cl 0.923 0.205 0.181
Cl 0.912 0.108 0.408
Cl 0.230 0.650 0.554
Cl 0.936 0.492 0.911
Cl 0.812 0.497 0.146
Cl 0.236 0.821 0.176
Cl 0.535 0.962 0.005
Hg has 2 Cl at 2.27–2.34 Å; Bi has 3 Cl at 2.47–2.57 Å; Cl–Cl contacts of 1.99–2.00 Å.
Volume 28.18 Å³/atom. Energy +0.8 meV/atom.
By those neighbours, no two Hg share an anion; no two Bi share an anion. All the bonds between cations and anions together form isolated groups.

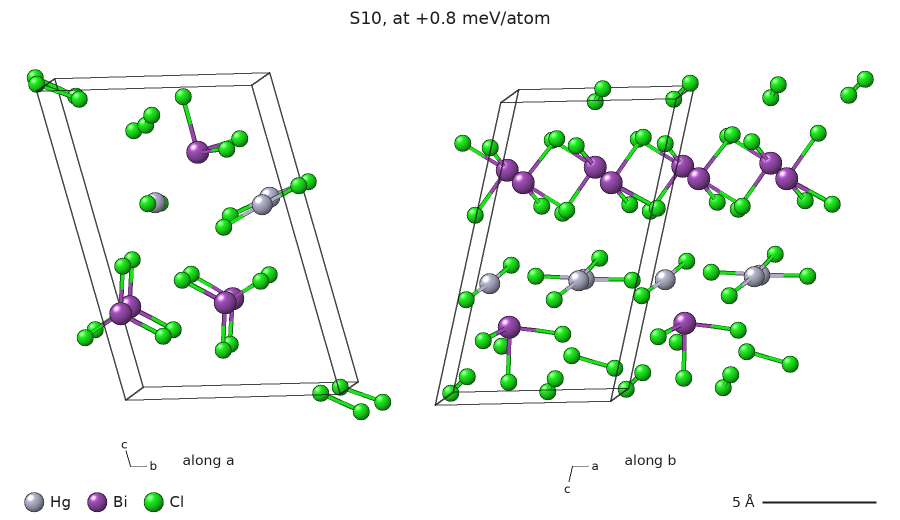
S10, at +0.8 meV/atom, seen along a (left) and along b (right), with its conventional cell outlined.

S11, with 36 atoms in the cell that was calculated:
P1; a 8.250, b 9.209, c 15.112, α 81.8, β 78.9, γ 63.8
Hg 0.662 0.104 0.368
Hg 0.286 0.555 0.192
Hg 0.195 0.000 0.394
Bi 0.942 0.391 0.124
Bi 0.851 0.976 0.691
Bi 0.667 0.448 0.835
Bi 0.366 0.957 0.682
Bi 0.177 0.432 0.832
Cl 0.306 0.501 0.466
Cl 0.677 0.535 0.447
Cl 0.257 0.292 0.044
Cl 0.053 0.325 0.275
Cl 0.636 0.732 0.362
Cl 0.018 0.684 0.135
Cl 0.659 0.831 0.580
Cl 0.549 0.856 0.811
Cl 0.955 0.108 0.123
Cl 0.778 0.159 0.478
Cl 0.602 0.199 0.851
Cl 0.921 0.219 0.665
Cl 0.478 0.559 0.707
Cl 0.381 0.592 0.939
Cl 0.620 0.933 0.032
Cl 0.049 0.538 0.467
Cl 0.688 0.309 0.036
Cl 0.551 0.457 0.253
Cl 0.104 0.869 0.310
Cl 0.556 0.775 0.119
Cl 0.133 0.830 0.583
Cl 0.044 0.860 0.814
Cl 0.554 0.052 0.254
Cl 0.291 0.125 0.480
Cl 0.105 0.192 0.860
Cl 0.410 0.215 0.666
Cl 0.980 0.550 0.710
Cl 0.886 0.580 0.938
Hg has 2 Cl at 2.28–2.30 Å; Bi has 3 Cl at 2.46–2.56 Å; Cl–Cl contacts of 1.99–2.00 Å.
Volume 28.02 Å³/atom. Energy +0.8 meV/atom.
By those neighbours, no two Hg share an anion; no two Bi share an anion. All the bonds between cations and anions together form isolated groups.

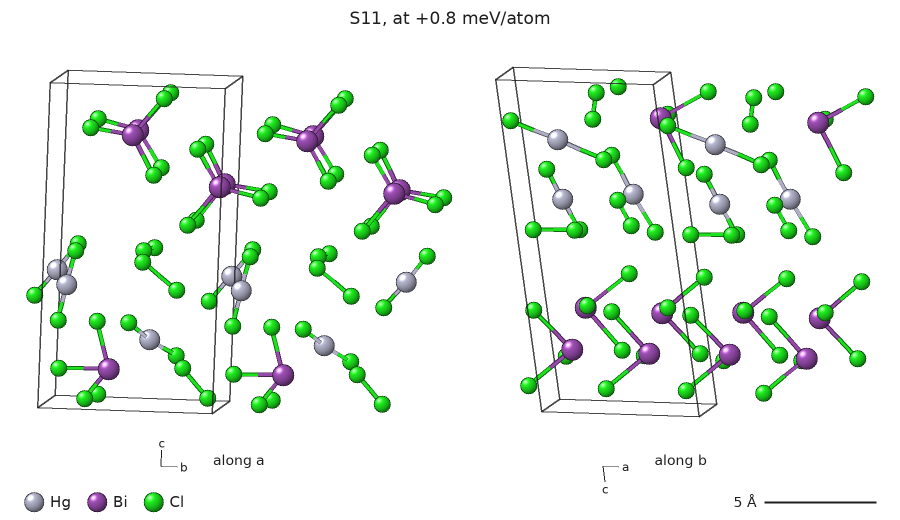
S11, at +0.8 meV/atom, seen along a (left) and along b (right), with its conventional cell outlined.

S12, with 36 atoms in the cell that was calculated:
P1; a 8.251, b 9.768, c 14.382, α 74.2, β 85.8, γ 66.3
Hg 0.254 0.158 0.593
Hg 0.207 0.637 0.613
Hg 0.756 0.169 0.605
Bi 0.771 0.433 0.287
Bi 0.865 0.511 0.796
Bi 0.419 0.948 0.257
Bi 0.272 0.445 0.273
Bi 0.914 0.935 0.274
Cl 0.496 0.612 0.623
Cl 0.202 0.211 0.362
Cl 0.160 0.960 0.653
Cl 0.291 0.048 0.022
Cl 0.007 0.593 0.361
Cl 0.612 0.354 0.764
Cl 0.578 0.784 0.904
Cl 0.167 0.799 0.175
Cl 0.125 0.885 0.408
Cl 0.356 0.352 0.531
Cl 0.871 0.387 0.969
Cl 0.575 0.500 0.144
Cl 0.977 0.169 0.188
Cl 0.406 0.691 0.896
Cl 0.923 0.667 0.585
Cl 0.689 0.206 0.372
Cl 0.650 0.985 0.680
Cl 0.505 0.172 0.179
Cl 0.497 0.596 0.362
Cl 0.090 0.271 0.765
Cl 0.872 0.070 0.963
Cl 0.689 0.796 0.176
Cl 0.601 0.883 0.406
Cl 0.862 0.352 0.524
Cl 0.103 0.600 0.820
Cl 0.075 0.492 0.136
Cl 0.421 0.170 0.943
Cl 0.920 0.872 0.929
Hg has 2 Cl at 2.29–2.31 Å; Bi has 3 Cl at 2.44–2.56 Å; Cl–Cl contacts of 1.99–2.00 Å.
Volume 28.34 Å³/atom. Energy +0.8 meV/atom.
By those neighbours, no two Hg share an anion; no two Bi share an anion. All the bonds between cations and anions together form isolated groups.

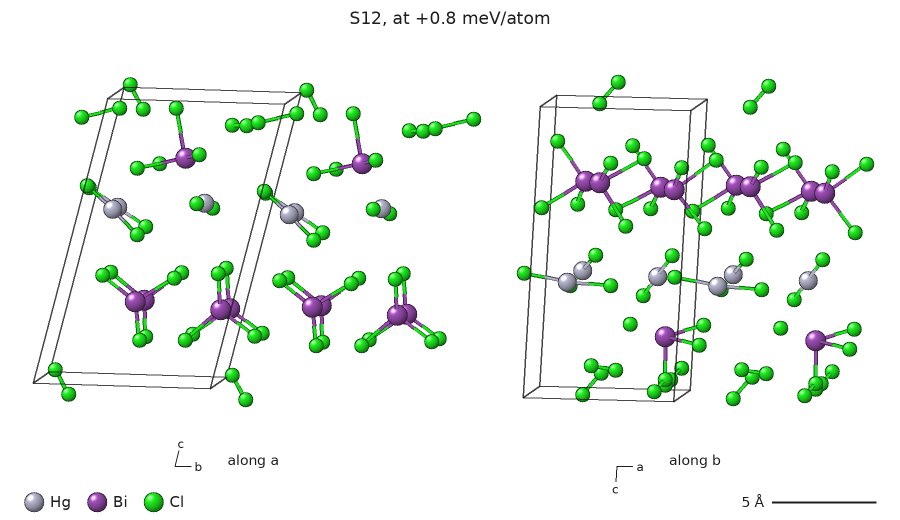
S12, at +0.8 meV/atom, seen along a (left) and along b (right), with its conventional cell outlined.

S13, with 36 atoms in the cell that was calculated:
P1; a 8.458, b 9.812, c 13.614, α 85.2, β 89.7, γ 65.0
Hg 0.457 0.795 0.399
Hg 0.849 0.323 0.373
Hg 0.980 0.757 0.370
Bi 0.196 0.535 0.747
Bi 0.364 0.440 0.235
Bi 0.288 0.040 0.710
Bi 0.692 0.535 0.733
Bi 0.785 0.046 0.692
Cl 0.083 0.379 0.363
Cl 0.352 0.796 0.634
Cl 0.197 0.973 0.330
Cl 0.246 0.055 0.963
Cl 0.533 0.415 0.634
Cl 0.669 0.796 0.061
Cl 0.352 0.171 0.174
Cl 0.853 0.274 0.815
Cl 0.985 0.126 0.579
Cl 0.708 0.618 0.480
Cl 0.217 0.886 0.041
Cl 0.954 0.575 0.865
Cl 0.034 0.901 0.813
Cl 0.457 0.355 0.066
Cl 0.635 0.241 0.400
Cl 0.888 0.811 0.604
Cl 0.713 0.910 0.302
Cl 0.592 0.895 0.797
Cl 0.064 0.422 0.632
Cl 0.560 0.579 0.231
Cl 0.105 0.663 0.164
Cl 0.363 0.273 0.827
Cl 0.435 0.109 0.570
Cl 0.252 0.602 0.439
Cl 0.907 0.390 0.072
Cl 0.477 0.588 0.867
Cl 0.746 0.959 0.026
Cl 0.901 0.210 0.148
Hg has 2 Cl at 2.27–2.31 Å; Bi has 3 or 4 Cl at 2.48–2.92 Å; Cl–Cl contacts of 1.99–2.00 Å.
Volume 28.34 Å³/atom. Energy +0.9 meV/atom.
By those neighbours, no two Hg share an anion; the Bi polyhedra share corners with one another and form isolated groups and chains. All the bonds between cations and anions together form isolated groups and chains.

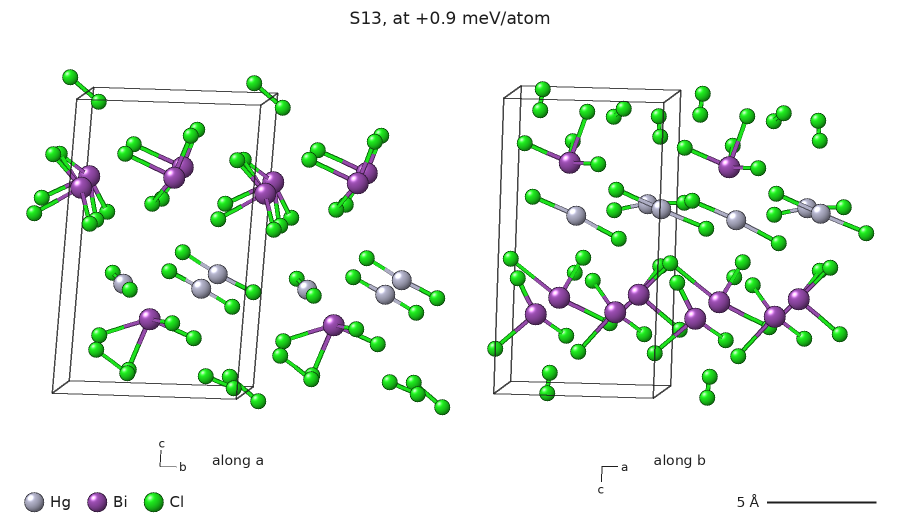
S13, at +0.9 meV/atom, seen along a (left) and along b (right), with its conventional cell outlined.

S14, with 36 atoms in the cell that was calculated:
P1; a 8.175, b 9.718, c 14.538, α 74.5, β 85.6, γ 66.6
Hg 0.246 0.147 0.604
Hg 0.206 0.622 0.629
Hg 0.751 0.153 0.623
Bi 0.768 0.495 0.266
Bi 0.867 0.498 0.812
Bi 0.342 0.975 0.297
Bi 0.265 0.496 0.268
Bi 0.837 0.971 0.309
Cl 0.499 0.593 0.640
Cl 0.190 0.201 0.370
Cl 0.156 0.945 0.667
Cl 0.293 0.039 0.039
Cl 0.985 0.581 0.372
Cl 0.608 0.341 0.783
Cl 0.596 0.775 0.922
Cl 0.160 0.782 0.191
Cl 0.123 0.864 0.425
Cl 0.349 0.340 0.539
Cl 0.876 0.376 0.982
Cl 0.556 0.493 0.145
Cl 0.963 0.151 0.199
Cl 0.411 0.699 0.901
Cl 0.919 0.655 0.599
Cl 0.703 0.181 0.393
Cl 0.636 0.972 0.693
Cl 0.517 0.144 0.201
Cl 0.504 0.579 0.373
Cl 0.094 0.260 0.779
Cl 0.871 0.052 0.979
Cl 0.678 0.777 0.186
Cl 0.569 0.869 0.431
Cl 0.860 0.336 0.546
Cl 0.105 0.592 0.831
Cl 0.086 0.478 0.141
Cl 0.397 0.186 0.964
Cl 0.931 0.861 0.935
Hg has 2 Cl at 2.28–2.31 Å; Bi has 3 or 4 Cl at 2.44–2.92 Å (uncounted ones from 3.02); Cl–Cl contacts of 1.99–2.00 Å.
Volume 28.36 Å³/atom. Energy +0.9 meV/atom.
By those neighbours, no two Hg share an anion; the Bi polyhedra share corners with one another and form isolated groups and chains. All the bonds between cations and anions together form isolated groups and chains.

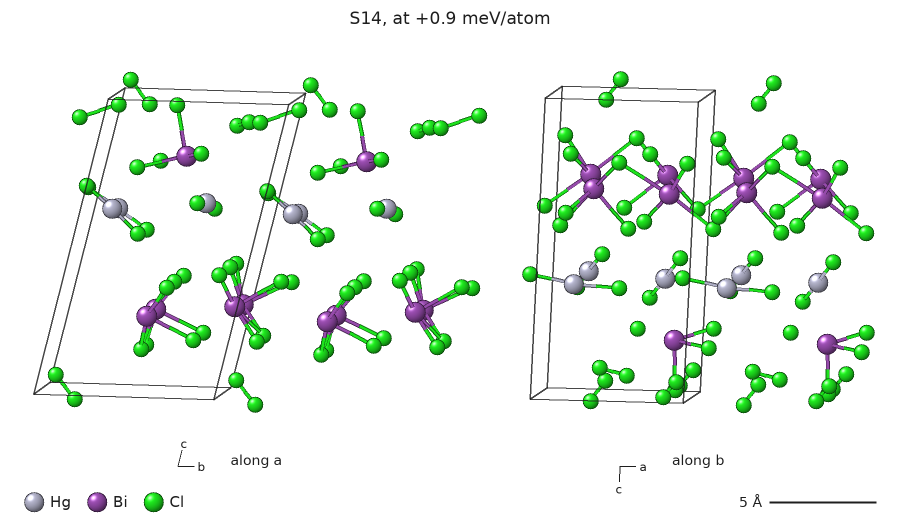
S14, at +0.9 meV/atom, seen along a (left) and along b (right), with its conventional cell outlined.

S15, with 36 atoms in the cell that was calculated:
P1; a 8.172, b 9.737, c 14.592, α 101.6, β 94.3, γ 113.7
Hg 0.696 0.837 0.591
Hg 0.169 0.365 0.632
Hg 0.189 0.831 0.618
Bi 0.704 0.498 0.273
Bi 0.640 0.517 0.808
Bi 0.631 0.009 0.290
Bi 0.202 0.493 0.263
Bi 0.144 0.018 0.309
Cl 0.902 0.389 0.648
Cl 0.557 0.784 0.367
Cl 0.108 0.023 0.687
Cl 0.646 0.971 0.037
Cl 0.375 0.407 0.375
Cl 0.046 0.657 0.776
Cl 0.602 0.205 0.888
Cl 0.031 0.207 0.184
Cl 0.968 0.111 0.429
Cl 0.274 0.642 0.548
Cl 0.757 0.635 0.977
Cl 0.895 0.494 0.145
Cl 0.846 0.838 0.200
Cl 0.865 0.260 0.888
Cl 0.426 0.337 0.600
Cl 0.088 0.799 0.386
Cl 0.608 0.031 0.643
Cl 0.307 0.844 0.193
Cl 0.893 0.402 0.370
Cl 0.637 0.755 0.775
Cl 0.049 0.951 0.970
Cl 0.513 0.216 0.194
Cl 0.513 0.125 0.423
Cl 0.783 0.644 0.532
Cl 0.317 0.429 0.835
Cl 0.417 0.512 0.143
Cl 0.403 0.827 0.960
Cl 0.214 0.158 0.954
Hg has 2 Cl at 2.29–2.31 Å; Bi has 3 to 5 Cl at 2.44–3.00 Å (uncounted ones from 3.07); Cl–Cl contacts of 1.99–2.00 Å.
Volume 28.49 Å³/atom. Energy +0.9 meV/atom.
By those neighbours, no two Hg share an anion; the Bi polyhedra share corners and edges with one another and form isolated groups and chains. All the bonds between cations and anions together form isolated groups and chains.

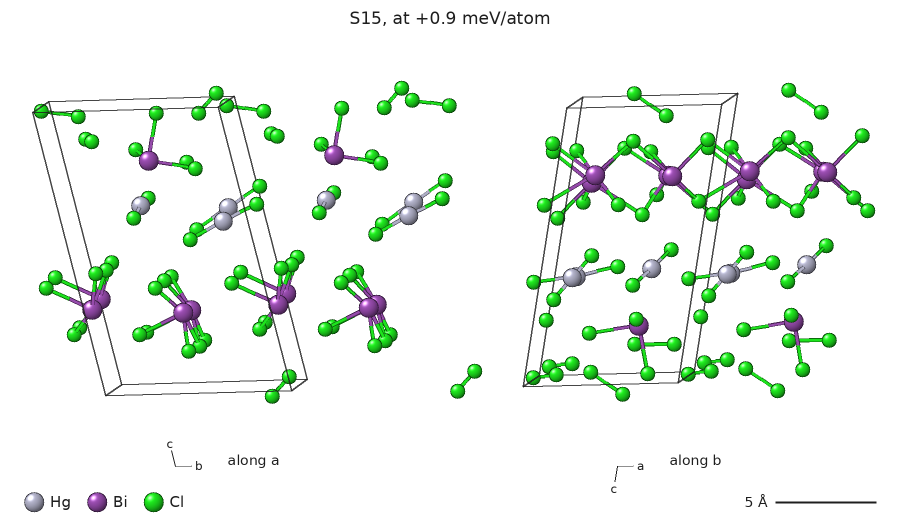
S15, at +0.9 meV/atom, seen along a (left) and along b (right), with its conventional cell outlined.

S16, with 36 atoms in the cell that was calculated:
P1; a 8.142, b 9.871, c 14.413, α 101.9, β 97.3, γ 112.1
Hg 0.145 0.837 0.611
Hg 0.630 0.360 0.622
Hg 0.650 0.841 0.605
Bi 0.106 0.597 0.262
Bi 0.286 0.580 0.764
Bi 0.193 0.114 0.289
Bi 0.611 0.603 0.272
Bi 0.696 0.114 0.287
Cl 0.343 0.347 0.606
Cl 0.014 0.780 0.375
Cl 0.549 0.028 0.658
Cl 0.973 0.888 0.007
Cl 0.814 0.395 0.367
Cl 0.664 0.409 0.869
Cl 0.046 0.059 0.946
Cl 0.407 0.180 0.177
Cl 0.449 0.107 0.415
Cl 0.727 0.644 0.537
Cl 0.349 0.589 0.945
Cl 0.319 0.480 0.143
Cl 0.246 0.308 0.838
Cl 0.580 0.129 0.959
Cl 0.908 0.353 0.633
Cl 0.486 0.773 0.375
Cl 0.044 0.026 0.650
Cl 0.716 0.810 0.188
Cl 0.319 0.392 0.371
Cl 0.184 0.791 0.802
Cl 0.616 0.741 0.783
Cl 0.939 0.193 0.183
Cl 0.925 0.105 0.418
Cl 0.230 0.638 0.558
Cl 0.934 0.480 0.908
Cl 0.799 0.488 0.140
Cl 0.216 0.800 0.178
Cl 0.542 0.951 0.012
Hg has 2 Cl at 2.27–2.33 Å; Bi has 3 to 5 Cl at 2.49–2.96 Å (uncounted ones from 3.01); Cl–Cl contacts of 1.99–2.00 Å.
Volume 28.43 Å³/atom. Energy +0.9 meV/atom.

S17, with 36 atoms in the cell that was calculated:
P1; a 8.246, b 9.154, c 15.238, α 81.0, β 78.8, γ 64.3
Hg 0.665 0.087 0.372
Hg 0.279 0.551 0.193
Hg 0.196 0.006 0.392
Bi 0.930 0.393 0.122
Bi 0.823 0.998 0.692
Bi 0.641 0.468 0.833
Bi 0.343 0.973 0.681
Bi 0.152 0.445 0.832
Cl 0.284 0.521 0.470
Cl 0.913 0.492 0.477
Cl 0.235 0.291 0.033
Cl 0.076 0.315 0.264
Cl 0.822 0.669 0.381
Cl 0.017 0.685 0.130
Cl 0.637 0.850 0.581
Cl 0.524 0.871 0.811
Cl 0.926 0.114 0.128
Cl 0.768 0.186 0.466
Cl 0.582 0.215 0.851
Cl 0.897 0.241 0.663
Cl 0.451 0.579 0.707
Cl 0.359 0.603 0.938
Cl 0.613 0.940 0.038
Cl 0.466 0.613 0.456
Cl 0.666 0.321 0.038
Cl 0.540 0.445 0.256
Cl 0.112 0.874 0.306
Cl 0.545 0.775 0.118
Cl 0.099 0.855 0.584
Cl 0.020 0.877 0.813
Cl 0.570 0.989 0.273
Cl 0.279 0.138 0.480
Cl 0.075 0.206 0.857
Cl 0.387 0.233 0.666
Cl 0.956 0.569 0.710
Cl 0.866 0.592 0.937
Hg has 2 Cl at 2.28–2.31 Å; Bi has 3 Cl at 2.46–2.56 Å; Cl–Cl contacts of 1.99 Å.
Volume 28.14 Å³/atom. Energy +1.0 meV/atom.

S18, with 36 atoms in the cell that was calculated:
P1; a 8.199, b 9.247, c 15.629, α 79.8, β 75.7, γ 64.1
Hg 0.424 0.045 0.356
Hg 0.191 0.509 0.348
Hg 0.951 0.977 0.384
Bi 0.542 0.376 0.090
Bi 0.510 0.014 0.676
Bi 0.804 0.503 0.825
Bi 0.035 0.012 0.648
Bi 0.324 0.479 0.803
Cl 0.178 0.981 0.096
Cl 0.694 0.532 0.361
Cl 0.853 0.361 0.015
Cl 0.461 0.589 0.191
Cl 0.213 0.633 0.455
Cl 0.073 0.941 0.004
Cl 0.345 0.867 0.556
Cl 0.189 0.905 0.780
Cl 0.680 0.141 0.188
Cl 0.993 0.154 0.454
Cl 0.239 0.240 0.829
Cl 0.097 0.257 0.630
Cl 0.132 0.598 0.686
Cl 0.488 0.629 0.921
Cl 0.677 0.837 0.060
Cl 0.749 0.553 0.474
Cl 0.393 0.264 0.008
Cl 0.178 0.371 0.242
Cl 0.341 0.913 0.276
Cl 0.855 0.676 0.133
Cl 0.798 0.869 0.568
Cl 0.697 0.905 0.796
Cl 0.879 0.828 0.309
Cl 0.497 0.190 0.433
Cl 0.765 0.248 0.831
Cl 0.586 0.257 0.642
Cl 0.639 0.605 0.696
Cl 0.047 0.619 0.914
Hg has 2 Cl at 2.28–2.30 Å; Bi has 3 or 4 Cl at 2.43–2.55 Å; Cl–Cl contacts of 1.99 Å.
Volume 28.59 Å³/atom. Energy +1.0 meV/atom.

S19, with 36 atoms in the cell that was calculated:
P1; a 8.131, b 9.877, c 14.372, α 101.9, β 97.5, γ 112.2
Hg 0.158 0.867 0.610
Hg 0.653 0.386 0.624
Hg 0.665 0.872 0.606
Bi 0.117 0.491 0.267
Bi 0.304 0.609 0.767
Bi 0.051 0.004 0.287
Bi 0.618 0.492 0.269
Bi 0.556 0.007 0.290
Cl 0.367 0.378 0.610
Cl 0.005 0.791 0.368
Cl 0.566 0.059 0.661
Cl 0.982 0.918 0.006
Cl 0.819 0.411 0.378
Cl 0.685 0.444 0.870
Cl 0.074 0.092 0.949
Cl 0.438 0.213 0.187
Cl 0.415 0.117 0.419
Cl 0.741 0.673 0.540
Cl 0.372 0.620 0.949
Cl 0.306 0.492 0.140
Cl 0.265 0.338 0.842
Cl 0.588 0.156 0.949
Cl 0.928 0.374 0.630
Cl 0.500 0.796 0.372
Cl 0.061 0.057 0.656
Cl 0.726 0.833 0.181
Cl 0.317 0.413 0.376
Cl 0.188 0.812 0.801
Cl 0.631 0.776 0.785
Cl 0.935 0.213 0.186
Cl 0.928 0.117 0.419
Cl 0.243 0.670 0.558
Cl 0.954 0.511 0.913
Cl 0.806 0.501 0.141
Cl 0.245 0.834 0.177
Cl 0.554 0.982 0.006
Hg has 2 Cl at 2.27–2.33 Å; Bi has 3 to 5 Cl at 2.49–3.00 Å (uncounted ones from 3.01); Cl–Cl contacts of 1.99–2.00 Å.
Volume 28.27 Å³/atom. Energy +1.0 meV/atom.

S20, with 36 atoms in the cell that was calculated:
P1; a 8.268, b 9.907, c 14.214, α 103.5, β 96.7, γ 113.2
Hg 0.165 0.857 0.619
Hg 0.638 0.377 0.622
Hg 0.667 0.862 0.606
Bi 0.055 0.537 0.286
Bi 0.295 0.596 0.777
Bi 0.202 0.035 0.264
Bi 0.559 0.546 0.293
Bi 0.706 0.042 0.277
Cl 0.353 0.356 0.614
Cl 0.026 0.778 0.375
Cl 0.575 0.053 0.664
Cl 0.986 0.907 0.016
Cl 0.825 0.398 0.375
Cl 0.770 0.539 0.857
Cl 0.071 0.085 0.962
Cl 0.435 0.180 0.181
Cl 0.445 0.102 0.414
Cl 0.740 0.661 0.537
Cl 0.405 0.644 0.962
Cl 0.315 0.475 0.147
Cl 0.252 0.346 0.866
Cl 0.508 0.205 0.920
Cl 0.914 0.378 0.621
Cl 0.504 0.777 0.375
Cl 0.066 0.042 0.670
Cl 0.742 0.807 0.187
Cl 0.324 0.395 0.374
Cl 0.200 0.809 0.816
Cl 0.621 0.756 0.782
Cl 0.932 0.185 0.187
Cl 0.949 0.103 0.420
Cl 0.249 0.660 0.562
Cl 0.930 0.438 0.883
Cl 0.811 0.479 0.144
Cl 0.245 0.804 0.178
Cl 0.657 0.099 0.952
Hg has 2 Cl at 2.28–2.34 Å; Bi has 3 or 4 Cl at 2.46–2.97 Å; Cl–Cl contacts of 1.99 Å.
Volume 28.08 Å³/atom. Energy +1.1 meV/atom.

S21, with 36 atoms in the cell that was calculated:
P1; a 8.117, b 9.904, c 14.416, α 102.2, β 96.7, γ 112.0
Hg 0.146 0.842 0.618
Hg 0.632 0.365 0.629
Hg 0.652 0.847 0.611
Bi 0.153 0.611 0.271
Bi 0.290 0.587 0.770
Bi 0.175 0.125 0.290
Bi 0.651 0.606 0.271
Bi 0.679 0.119 0.300
Cl 0.343 0.350 0.611
Cl 0.036 0.785 0.380
Cl 0.550 0.033 0.665
Cl 0.980 0.891 0.010
Cl 0.818 0.400 0.372
Cl 0.664 0.415 0.876
Cl 0.051 0.062 0.950
Cl 0.403 0.180 0.182
Cl 0.464 0.117 0.422
Cl 0.729 0.651 0.540
Cl 0.350 0.597 0.951
Cl 0.347 0.488 0.150
Cl 0.248 0.317 0.845
Cl 0.588 0.136 0.965
Cl 0.911 0.361 0.642
Cl 0.480 0.776 0.380
Cl 0.045 0.031 0.658
Cl 0.737 0.822 0.197
Cl 0.319 0.397 0.379
Cl 0.192 0.800 0.810
Cl 0.621 0.743 0.787
Cl 0.953 0.198 0.188
Cl 0.915 0.107 0.425
Cl 0.232 0.643 0.566
Cl 0.934 0.488 0.915
Cl 0.799 0.490 0.147
Cl 0.229 0.801 0.178
Cl 0.555 0.960 0.018
Hg has 2 Cl at 2.27–2.33 Å; Bi has 3 to 5 Cl at 2.47–2.98 Å (uncounted ones from 3.01); Cl–Cl contacts of 1.99–2.00 Å.
Volume 28.50 Å³/atom. Energy +1.1 meV/atom.

S22, with 36 atoms in the cell that was calculated:
P1; a 8.414, b 9.768, c 13.774, α 80.0, β 84.0, γ 66.7
Hg 0.243 0.199 0.590
Hg 0.183 0.667 0.626
Hg 0.724 0.210 0.637
Bi 0.821 0.497 0.249
Bi 0.856 0.433 0.812
Bi 0.350 0.960 0.302
Bi 0.324 0.482 0.262
Bi 0.839 0.977 0.301
Cl 0.482 0.461 0.784
Cl 0.180 0.204 0.364
Cl 0.135 0.013 0.641
Cl 0.313 0.081 0.022
Cl 0.968 0.584 0.366
Cl 0.521 0.109 0.954
Cl 0.359 0.863 0.825
Cl 0.199 0.752 0.188
Cl 0.141 0.859 0.420
Cl 0.341 0.387 0.519
Cl 0.902 0.441 0.984
Cl 0.571 0.456 0.137
Cl 0.985 0.118 0.181
Cl 0.537 0.731 0.922
Cl 0.900 0.700 0.625
Cl 0.738 0.190 0.396
Cl 0.594 0.044 0.682
Cl 0.553 0.119 0.205
Cl 0.549 0.587 0.363
Cl 0.174 0.333 0.773
Cl 0.863 0.173 0.850
Cl 0.719 0.756 0.159
Cl 0.555 0.902 0.436
Cl 0.845 0.386 0.583
Cl 0.043 0.767 0.969
Cl 0.162 0.432 0.139
Cl 0.462 0.654 0.623
Cl 0.954 0.782 0.837
Hg has 2 Cl at 2.27–2.33 Å; Bi has 3 or 4 Cl at 2.46–2.92 Å (uncounted ones from 2.99); Cl–Cl contacts of 1.99–2.00 Å.
Volume 28.42 Å³/atom. Energy +1.1 meV/atom.

S23, with 36 atoms in the cell that was calculated:
P1; a 8.240, b 10.038, c 13.697, α 100.6, β 97.3, γ 113.2
Hg 0.180 0.841 0.615
Hg 0.664 0.359 0.625
Hg 0.685 0.844 0.613
Bi 0.086 0.555 0.286
Bi 0.239 0.545 0.780
Bi 0.231 0.054 0.256
Bi 0.586 0.562 0.288
Bi 0.735 0.056 0.268
Cl 0.385 0.354 0.621
Cl 0.048 0.784 0.372
Cl 0.595 0.031 0.665
Cl 0.041 0.931 0.005
Cl 0.847 0.405 0.371
Cl 0.456 0.380 0.894
Cl 0.061 0.101 0.945
Cl 0.465 0.209 0.173
Cl 0.470 0.107 0.410
Cl 0.760 0.653 0.543
Cl 0.460 0.730 0.946
Cl 0.345 0.507 0.138
Cl 0.066 0.384 0.883
Cl 0.416 0.030 0.886
Cl 0.927 0.337 0.611
Cl 0.534 0.785 0.373
Cl 0.093 0.026 0.673
Cl 0.772 0.831 0.178
Cl 0.351 0.406 0.371
Cl 0.051 0.688 0.784
Cl 0.637 0.741 0.800
Cl 0.967 0.208 0.179
Cl 0.977 0.104 0.413
Cl 0.263 0.650 0.558
Cl 0.700 0.410 0.870
Cl 0.849 0.508 0.137
Cl 0.283 0.834 0.172
Cl 0.661 0.107 0.974
Hg has 2 Cl at 2.27–2.33 Å; Bi has 3 or 4 Cl at 2.46–2.96 Å (uncounted ones from 3.04); Cl–Cl contacts of 1.99 Å.
Volume 27.72 Å³/atom. Energy +1.1 meV/atom.

S24, with 36 atoms in the cell that was calculated:
P1; a 8.388, b 9.858, c 13.685, α 84.9, β 89.7, γ 65.1
Hg 0.465 0.790 0.403
Hg 0.854 0.322 0.374
Hg 0.984 0.758 0.370
Bi 0.261 0.516 0.748
Bi 0.371 0.436 0.237
Bi 0.256 0.043 0.701
Bi 0.746 0.539 0.748
Bi 0.762 0.033 0.696
Cl 0.092 0.375 0.364
Cl 0.351 0.792 0.637
Cl 0.205 0.969 0.334
Cl 0.256 0.042 0.962
Cl 0.526 0.418 0.638
Cl 0.672 0.794 0.065
Cl 0.352 0.176 0.171
Cl 0.872 0.269 0.811
Cl 0.990 0.129 0.578
Cl 0.716 0.609 0.484
Cl 0.220 0.878 0.041
Cl 0.955 0.566 0.871
Cl 0.027 0.901 0.812
Cl 0.460 0.359 0.067
Cl 0.639 0.240 0.406
Cl 0.886 0.812 0.602
Cl 0.712 0.912 0.304
Cl 0.602 0.892 0.797
Cl 0.090 0.423 0.638
Cl 0.569 0.575 0.234
Cl 0.108 0.659 0.167
Cl 0.390 0.261 0.837
Cl 0.431 0.101 0.568
Cl 0.257 0.599 0.437
Cl 0.902 0.376 0.068
Cl 0.508 0.585 0.872
Cl 0.747 0.957 0.029
Cl 0.904 0.202 0.154
Hg has 2 Cl at 2.27–2.31 Å; Bi has 3 or 4 Cl at 2.47–2.95 Å (uncounted ones from 3.02); Cl–Cl contacts of 1.99–2.00 Å.
Volume 28.38 Å³/atom. Energy +1.2 meV/atom.

S25, with 36 atoms in the cell that was calculated:
P1; a 8.201, b 9.908, c 14.356, α 103.7, β 96.4, γ 113.1
Hg 0.168 0.858 0.624
Hg 0.652 0.377 0.620
Hg 0.668 0.862 0.606
Bi 0.126 0.592 0.258
Bi 0.306 0.601 0.776
Bi 0.141 0.111 0.287
Bi 0.634 0.603 0.271
Bi 0.646 0.111 0.292
Cl 0.368 0.365 0.615
Cl 0.038 0.776 0.376
Cl 0.576 0.053 0.663
Cl 0.001 0.908 0.022
Cl 0.817 0.393 0.375
Cl 0.779 0.548 0.853
Cl 0.075 0.080 0.963
Cl 0.448 0.167 0.174
Cl 0.436 0.109 0.416
Cl 0.742 0.663 0.534
Cl 0.417 0.645 0.959
Cl 0.346 0.468 0.139
Cl 0.255 0.348 0.866
Cl 0.517 0.211 0.917
Cl 0.926 0.369 0.621
Cl 0.503 0.779 0.373
Cl 0.069 0.046 0.671
Cl 0.743 0.810 0.190
Cl 0.324 0.394 0.366
Cl 0.211 0.814 0.818
Cl 0.633 0.764 0.782
Cl 0.926 0.187 0.184
Cl 0.967 0.111 0.420
Cl 0.251 0.660 0.567
Cl 0.940 0.448 0.880
Cl 0.814 0.482 0.139
Cl 0.235 0.790 0.173
Cl 0.678 0.113 0.947
Hg has 2 Cl at 2.28–2.33 Å; Bi has 4 Cl at 2.47–2.99 Å (uncounted ones from 3.02); Cl–Cl contacts of 1.99 Å.
Volume 28.20 Å³/atom. Energy +1.2 meV/atom.

S60, with 36 atoms in the cell that was calculated:
P1; a 8.290, b 9.978, c 14.100, α 74.9, β 89.4, γ 65.8
Hg 0.997 0.830 0.369
Hg 0.502 0.794 0.376
Hg 0.984 0.517 0.135
Bi 0.752 0.621 0.772
Bi 0.764 0.130 0.726
Bi 0.450 0.458 0.284
Bi 0.263 0.612 0.768
Bi 0.257 0.145 0.725
Cl 0.400 0.342 0.865
Cl 0.312 0.822 0.246
Cl 0.864 0.934 0.636
Cl 0.158 0.510 0.352
Cl 0.989 0.819 0.091
Cl 0.707 0.779 0.491
Cl 0.699 0.269 0.085
Cl 0.058 0.965 0.840
Cl 0.199 0.793 0.493
Cl 0.079 0.538 0.664
Cl 0.477 0.030 0.064
Cl 0.977 0.623 0.897
Cl 0.563 0.176 0.353
Cl 0.986 0.260 0.598
Cl 0.892 0.338 0.841
Cl 0.961 0.196 0.109
Cl 0.369 0.914 0.662
Cl 0.281 0.398 0.117
Cl 0.300 0.995 0.991
Cl 0.942 0.175 0.361
Cl 0.598 0.466 0.434
Cl 0.621 0.976 0.837
Cl 0.796 0.884 0.237
Cl 0.528 0.539 0.664
Cl 0.690 0.606 0.156
Cl 0.529 0.637 0.897
Cl 0.190 0.159 0.356
Cl 0.427 0.249 0.600
Hg has 2 Cl at 2.28–2.32 Å; Bi has 3 or 4 Cl at 2.46–2.94 Å (uncounted ones from 2.96); Cl–Cl contacts of 1.99–2.00 Å.
Volume 28.36 Å³/atom. Energy +2.0 meV/atom.
By those neighbours, no two Hg share an anion; the Bi polyhedra share corners with one another and form isolated groups. All the bonds between cations and anions together form isolated groups.

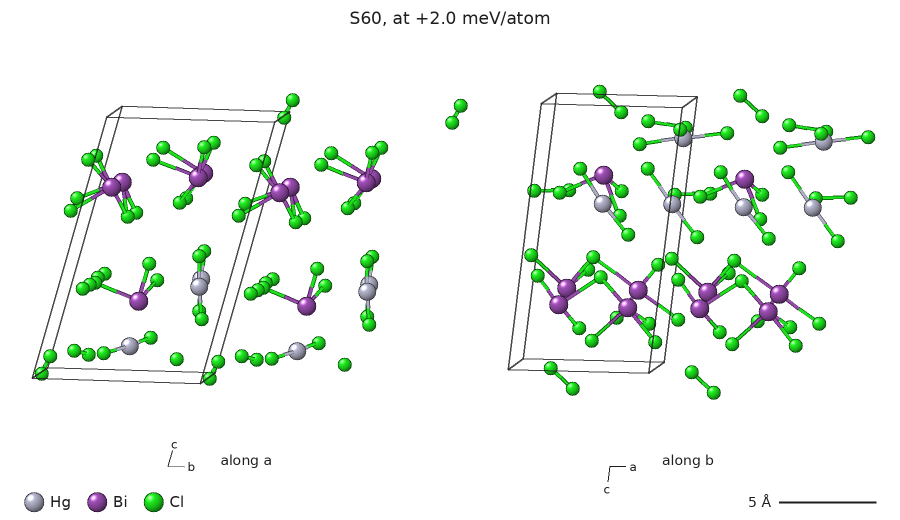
S60, at +2.0 meV/atom, seen along a (left) and along b (right), with its conventional cell outlined.

S61, with 36 atoms in the cell that was calculated:
P1; a 8.287, b 9.089, c 15.980, α 74.9, β 78.2, γ 63.4
Hg 0.712 0.081 0.369
Hg 0.211 0.596 0.358
Hg 0.205 0.112 0.379
Bi 0.249 0.530 0.114
Bi 0.718 0.003 0.654
Bi 0.829 0.462 0.805
Bi 0.203 0.010 0.686
Bi 0.306 0.476 0.849
Cl 0.966 0.745 0.044
Cl 0.477 0.549 0.502
Cl 0.055 0.853 0.156
Cl 0.261 0.312 0.038
Cl 0.544 0.711 0.408
Cl 0.057 0.442 0.242
Cl 0.598 0.885 0.571
Cl 0.573 0.877 0.789
Cl 0.847 0.289 0.137
Cl 0.798 0.183 0.460
Cl 0.602 0.224 0.860
Cl 0.908 0.265 0.653
Cl 0.452 0.604 0.714
Cl 0.412 0.618 0.928
Cl 0.515 0.911 0.004
Cl 0.959 0.711 0.448
Cl 0.693 0.252 0.070
Cl 0.472 0.475 0.271
Cl 0.141 0.987 0.291
Cl 0.529 0.739 0.112
Cl 0.149 0.898 0.572
Cl 0.023 0.881 0.801
Cl 0.595 0.008 0.276
Cl 0.271 0.243 0.464
Cl 0.123 0.207 0.838
Cl 0.428 0.261 0.649
Cl 0.004 0.599 0.694
Cl 0.878 0.557 0.926
Hg has 2 Cl at 2.27–2.30 Å; Bi has 3 or 4 Cl at 2.47–2.83 Å; Cl–Cl contacts of 1.99–2.00 Å.
Volume 28.72 Å³/atom. Energy +2.1 meV/atom.
By those neighbours, no two Hg share an anion; no two Bi share an anion. All the bonds between cations and anions together form isolated groups.

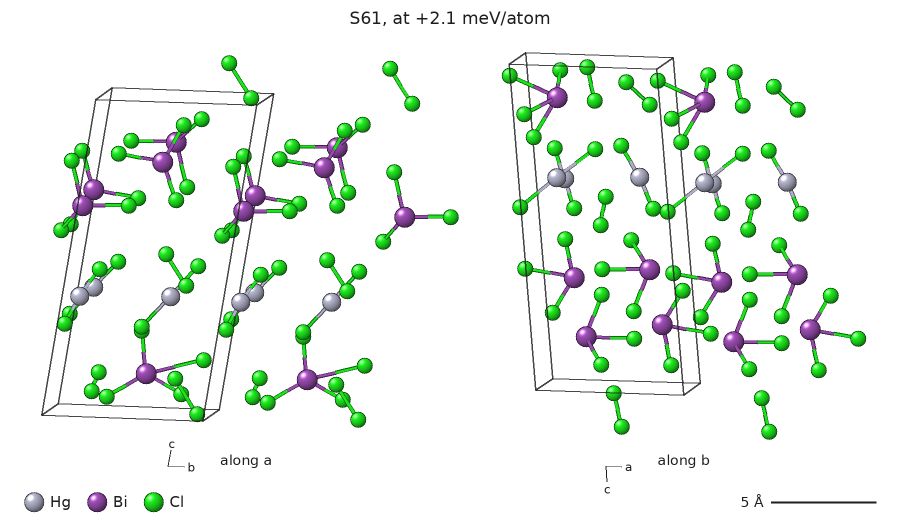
S61, at +2.1 meV/atom, seen along a (left) and along b (right), with its conventional cell outlined.

S72, with 36 atoms in the cell that was calculated:
P1; a 8.267, b 9.926, c 14.622, α 71.0, β 82.6, γ 66.0
Hg 0.936 0.981 0.374
Hg 0.438 0.976 0.375
Hg 0.496 0.832 0.106
Bi 0.614 0.783 0.772
Bi 0.616 0.315 0.732
Bi 0.548 0.427 0.300
Bi 0.104 0.798 0.775
Bi 0.124 0.305 0.732
Cl 0.993 0.986 0.867
Cl 0.723 0.110 0.253
Cl 0.502 0.593 0.642
Cl 0.740 0.255 0.442
Cl 0.174 0.475 0.064
Cl 0.151 0.856 0.490
Cl 0.697 0.941 0.072
Cl 0.341 0.379 0.841
Cl 0.629 0.902 0.498
Cl 0.274 0.960 0.668
Cl 0.969 0.128 0.074
Cl 0.422 0.673 0.897
Cl 0.454 0.639 0.370
Cl 0.364 0.306 0.606
Cl 0.494 0.009 0.837
Cl 0.303 0.710 0.140
Cl 0.992 0.592 0.669
Cl 0.784 0.478 0.181
Cl 0.168 0.162 0.992
Cl 0.906 0.564 0.425
Cl 0.292 0.343 0.342
Cl 0.778 0.371 0.843
Cl 0.257 0.053 0.246
Cl 0.829 0.968 0.666
Cl 0.429 0.340 0.087
Cl 0.860 0.663 0.898
Cl 0.881 0.716 0.293
Cl 0.927 0.306 0.611
Hg has 2 Cl at 2.26–2.31 Å; Bi has 3 to 5 Cl at 2.44–3.01 Å (uncounted ones from 2.96); Cl–Cl contacts of 1.99–2.00 Å.
Volume 28.78 Å³/atom. Energy +2.2 meV/atom.
By those neighbours, no two Hg share an anion; the Bi polyhedra share corners with one another and form isolated groups and chains. All the bonds between cations and anions together form isolated groups and chains.

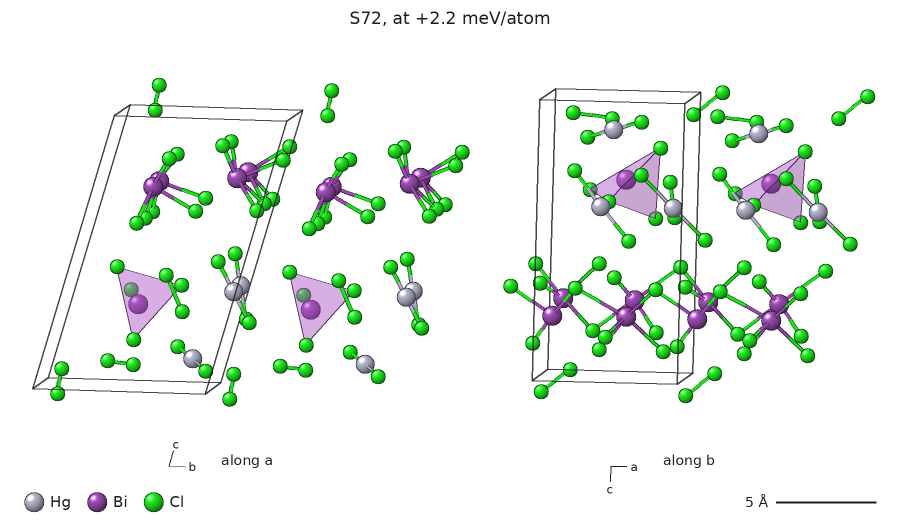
S72, at +2.2 meV/atom, seen along a (left) and along b (right), with its conventional cell outlined. Polyhedra are drawn round Bi where four to nine neighbours enclose it.

S115, with 36 atoms in the cell that was calculated:
P1; a 10.082, b 10.955, c 10.959, α 69.3, β 65.2, γ 75.5
Hg 0.999 0.348 0.758
Hg 0.765 0.607 0.993
Hg 0.164 0.999 0.637
Bi 0.763 0.853 0.559
Bi 0.465 0.120 0.769
Bi 0.454 0.970 0.196
Bi 0.262 0.370 0.051
Bi 0.999 0.609 0.301
Cl 0.020 0.840 0.278
Cl 0.673 0.476 0.934
Cl 0.786 0.603 0.573
Cl 0.925 0.240 0.659
Cl 0.923 0.788 0.698
Cl 0.802 0.116 0.072
Cl 0.865 0.183 0.184
Cl 0.719 0.117 0.573
Cl 0.413 0.771 0.172
Cl 0.630 0.823 0.335
Cl 0.544 0.818 0.783
Cl 0.649 0.010 0.952
Cl 0.655 0.480 0.427
Cl 0.590 0.435 0.302
Cl 0.510 0.328 0.787
Cl 0.152 0.011 0.428
Cl 0.337 0.255 0.603
Cl 0.251 0.115 0.062
Cl 0.410 0.275 0.199
Cl 0.299 0.646 0.550
Cl 0.354 0.690 0.684
Cl 0.238 0.616 0.066
Cl 0.170 0.975 0.851
Cl 0.070 0.452 0.865
Cl 0.024 0.344 0.260
Cl 0.169 0.508 0.427
Cl 0.509 0.015 0.449
Cl 0.871 0.724 0.058
Hg has 2 Cl at 2.27–2.30 Å; Bi has 3 or 4 Cl at 2.44–2.87 Å; Cl–Cl contacts of 1.99–2.00 Å.
Volume 28.35 Å³/atom. Energy +2.9 meV/atom.
By those neighbours, no two Hg share an anion; the Bi polyhedra share corners with one another and form isolated groups. All the bonds between cations and anions together form isolated groups.

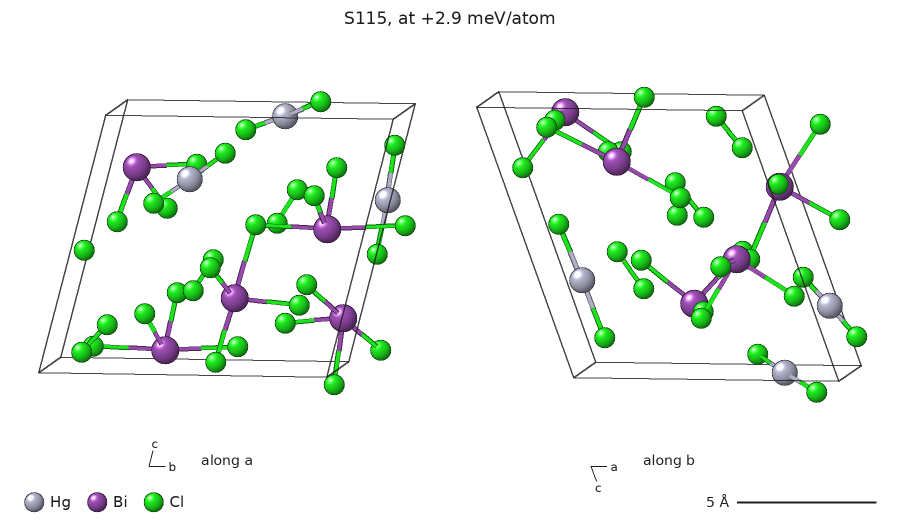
S115, at +2.9 meV/atom, seen along a (left) and along b (right), with its conventional cell outlined.

S862, with 36 atoms in the cell that was calculated:
P1; a 10.131, b 10.144, c 11.587, α 72.1, β 75.4, γ 71.9
Hg 0.011 0.274 0.622
Hg 0.230 0.008 0.396
Hg 0.912 0.357 0.980
Bi 0.203 0.488 0.155
Bi 0.521 0.258 0.911
Bi 0.603 0.804 0.083
Bi 0.707 0.993 0.651
Bi 0.947 0.728 0.417
Cl 0.928 0.722 0.202
Cl 0.312 0.084 0.523
Cl 0.183 0.474 0.388
Cl 0.099 0.370 0.731
Cl 0.057 0.318 0.208
Cl 0.232 0.818 0.931
Cl 0.109 0.829 0.817
Cl 0.282 0.451 0.909
Cl 0.523 0.817 0.299
Cl 0.477 0.622 0.104
Cl 0.410 0.277 0.184
Cl 0.396 0.004 0.019
Cl 0.320 0.613 0.537
Cl 0.425 0.683 0.621
Cl 0.711 0.081 0.113
Cl 0.882 0.594 0.969
Cl 0.496 0.262 0.697
Cl 0.765 0.021 0.845
Cl 0.577 0.814 0.778
Cl 0.699 0.459 0.329
Cl 0.709 0.299 0.258
Cl 0.727 0.936 0.417
Cl 0.961 0.113 0.003
Cl 0.924 0.172 0.516
Cl 0.940 0.799 0.647
Cl 0.800 0.558 0.529
Cl 0.677 0.426 0.838
Cl 0.134 0.934 0.275
Hg has 2 Cl at 2.27–2.32 Å; Bi has 3 to 5 Cl at 2.45–2.99 Å (uncounted ones from 3.00); Cl–Cl contacts of 1.99–2.00 Å.
Volume 29.47 Å³/atom. Energy +9.8 meV/atom.
By those neighbours, no two Hg share an anion; the Bi polyhedra share corners and edges with one another and form isolated groups and chains. All the bonds between cations and anions together form isolated groups and chains.

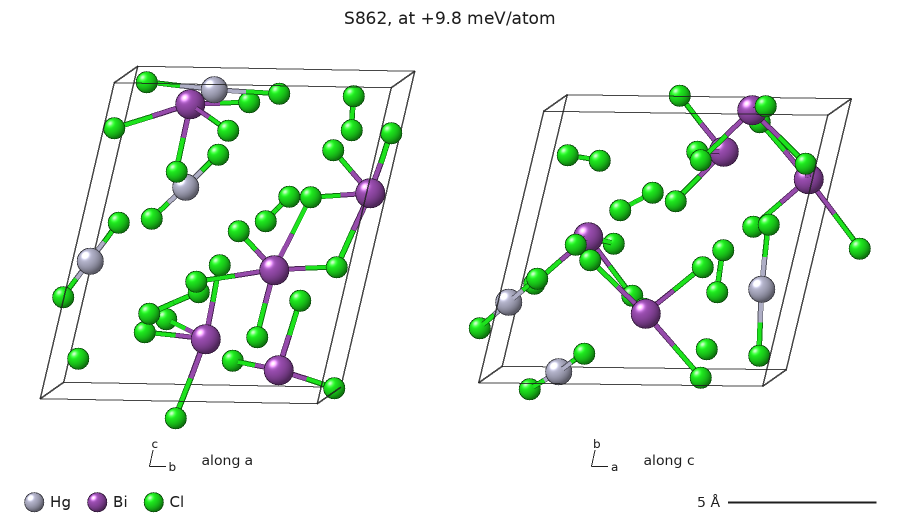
S862, at +9.8 meV/atom, seen along a (left) and along c (right), with its conventional cell outlined.

The lowest state's formation energy from the elements is -0.615 eV per atom. It lies at +52.3 meV/atom against the lowest mixture of the competing phases that were tried. At 0 K in this potential, Hg3Bi5Cl28 is unstable against decomposition into Cl2, BiCl3 and HgCl2. In this potential, at 100 and 200 K Hg3Bi5Cl28 is unstable, and would split into BiCl3, Cl2 and HgCl2; at 300 and 450 K it is unstable, and would split into BiCl3, HgCl2 and Cl2 gas; at 600 K it is unstable, and would split into BiCl3, Cl2 gas and HgCl2 gas; at 750 and 900 K it is unstable, and would split into BiCl3 gas, Cl2 gas and HgCl2 gas.
